# The orderings of NaTi3Al3Br4Cl18 on framework F2

The nominal charges in NaTi3Al3Br4Cl18 are Na +1, Ti +4, Al +3, Br -1 and Cl -1. This lists ways in which its elements can be arranged on one framework, each relaxed, atoms and cell together. These energies come from a learned interatomic potential, not from DFT, and are for static structures at zero pressure.

Framework F2 was taken from state S181. In its cell of 58 atoms, Cl and Br share sites, which gives 177232627 arrangements. With the shared sites taken as alike it has space group P1, and 1 symmetry operations map the cell on itself. 2253 distinct ones were relaxed. A lattice cluster expansion proposed most of them, by importance sampling, but every energy is the potential's own.

The mean cell, in Å and degrees: a 6.473, b 16.594, c 17.955, α 65.0, β 86.9, γ 85.0
Its other atoms, in fractional coordinates:
Na 0.268 0.318 0.705
Na 0.298 0.805 0.202
Ti 0.062 0.307 0.194
Ti 0.524 0.633 0.002
Ti 0.474 0.420 0.875
Ti 0.039 0.814 0.703
Ti 0.519 0.129 0.500
Ti 0.332 0.873 0.422
Al 0.444 0.524 0.575
Al 0.176 0.442 0.436
Al 0.848 0.622 0.266
Al 0.365 0.026 0.090
Al 0.143 0.952 0.938
Al 0.814 0.133 0.767
The shared sites:
1 0.095 0.839 0.052
2 0.924 0.199 0.177
3 0.032 0.591 0.180
4 0.710 0.608 0.907
5 0.384 0.265 0.234
6 0.523 0.645 0.243
7 0.249 0.068 0.957
8 0.354 0.304 0.865
9 0.920 0.236 0.796
10 0.220 0.521 0.858
11 0.618 0.398 0.607
12 0.717 0.473 0.782
13 0.540 0.514 0.117
14 0.059 0.426 0.076
15 0.481 0.144 0.084
16 0.646 0.744 0.017
17 0.201 0.668 0.963
18 0.601 0.372 0.998
19 0.877 0.337 0.286
20 0.358 0.416 0.347
21 0.184 0.505 0.658
22 0.852 0.496 0.390
23 0.126 0.335 0.552
24 0.905 0.705 0.689
25 0.006 0.101 0.683
26 0.699 0.093 0.411
27 0.362 0.774 0.740
28 0.488 0.154 0.743
29 0.294 0.559 0.450
30 0.514 0.836 0.331
31 0.963 0.723 0.296
32 0.206 0.013 0.359
33 0.593 0.918 0.105
34 0.078 0.784 0.471
35 0.517 0.016 0.621
36 0.029 0.932 0.584
37 0.622 0.634 0.548
38 0.661 0.240 0.510
39 0.199 0.169 0.459
40 0.539 0.862 0.518
41 0.856 0.845 0.795
42 0.334 0.929 0.850
43 0.101 0.978 0.169
44 0.821 0.008 0.891

Each line gives the elements on the shared sites in that order, the space group before relaxing if it isn't P1, the number of arrangements that symmetry makes the same as this one, the relaxed volume in Å³/atom, and the energy in meV per atom above the lowest state of NaTi3Al3Br4Cl18 that the search found. These are the 100 lowest of the 2253, in no order.

Cl Br Cl Cl Br Cl Cl Cl Cl Cl Cl Br Br Cl Cl Cl Cl Br Br Cl Cl Cl Cl Cl Cl Cl Br Cl Cl Cl Cl Cl Cl Br Cl Cl Cl Cl Cl Cl Cl Cl Cl Cl, ×1, 29.83, +0.5
Cl Br Cl Cl Br Cl Cl Cl Cl Cl Cl Br Cl Cl Cl Cl Cl Br Br Cl Cl Cl Cl Cl Cl Cl Br Cl Cl Cl Cl Br Cl Cl Br Cl Cl Cl Cl Cl Cl Cl Cl Cl, ×1, 29.86, +0.5
Cl Br Cl Cl Br Cl Cl Cl Cl Br Cl Br Cl Cl Cl Cl Cl Br Cl Cl Cl Cl Cl Cl Cl Cl Br Cl Cl Cl Cl Br Cl Br Cl Cl Cl Cl Cl Cl Cl Cl Cl Cl, ×1, 29.80, +0.2
Cl Br Cl Cl Cl Cl Cl Cl Cl Cl Cl Br Cl Cl Cl Cl Cl Cl Br Cl Cl Cl Cl Cl Cl Br Cl Cl Cl Cl Cl Br Cl Br Br Cl Cl Cl Cl Br Cl Cl Cl Cl, ×1, 29.85, +0.5
Cl Br Cl Cl Br Cl Cl Cl Cl Br Cl Cl Cl Cl Cl Cl Br Br Br Cl Cl Cl Cl Cl Cl Cl Br Cl Cl Cl Cl Cl Cl Br Cl Cl Cl Cl Cl Cl Cl Cl Cl Cl, ×1, 29.86, +0.5
Cl Br Cl Cl Br Cl Cl Cl Cl Cl Cl Br Cl Cl Cl Cl Cl Br Br Cl Cl Cl Cl Cl Cl Cl Cl Cl Cl Cl Cl Br Cl Br Cl Cl Cl Cl Br Cl Cl Cl Cl Cl, ×1, 29.83, +0.4
Cl Br Cl Cl Br Cl Cl Cl Cl Cl Cl Cl Cl Cl Cl Cl Cl Cl Br Cl Cl Cl Cl Cl Cl Br Br Cl Cl Cl Cl Cl Cl Br Cl Cl Cl Cl Br Cl Br Cl Cl Cl, ×1, 29.80, +0.5
Cl Br Cl Cl Br Cl Cl Cl Cl Cl Cl Cl Cl Cl Cl Cl Cl Br Br Cl Cl Cl Cl Cl Cl Cl Br Cl Cl Cl Cl Br Cl Br Cl Br Cl Cl Cl Cl Cl Cl Cl Cl, ×1, 29.83, +0.5
Cl Cl Cl Cl Br Cl Cl Cl Cl Br Cl Cl Cl Cl Cl Cl Cl Br Br Cl Cl Cl Cl Br Cl Cl Br Cl Cl Cl Cl Br Cl Br Cl Cl Cl Cl Cl Cl Cl Cl Cl Cl, ×1, 29.84, +0.3
Cl Br Cl Cl Cl Cl Cl Cl Cl Br Cl Br Cl Cl Cl Cl Cl Br Cl Cl Cl Cl Cl Br Cl Cl Cl Cl Cl Cl Cl Br Cl Br Cl Cl Cl Cl Br Cl Cl Cl Cl Cl, ×1, 29.85, +0.5
Cl Br Cl Cl Br Cl Cl Cl Cl Cl Cl Br Cl Cl Cl Cl Cl Br Br Cl Cl Cl Cl Cl Cl Br Cl Cl Cl Cl Cl Br Cl Br Cl Cl Cl Cl Cl Cl Cl Cl Cl Cl, ×1, 29.80, +0.3
Cl Br Cl Cl Br Cl Cl Cl Cl Cl Cl Cl Cl Br Cl Cl Cl Br Br Cl Cl Cl Cl Cl Cl Cl Br Cl Cl Cl Cl Br Cl Br Cl Cl Cl Cl Cl Cl Cl Cl Cl Cl, ×1, 29.86, +0.3
Cl Br Cl Cl Br Cl Cl Cl Cl Br Cl Cl Br Cl Cl Cl Br Br Br Cl Cl Cl Cl Cl Cl Cl Cl Cl Cl Cl Cl Cl Cl Br Cl Cl Cl Cl Cl Cl Cl Cl Cl Cl, ×1, 29.86, +0.5
Cl Br Cl Cl Br Cl Cl Cl Cl Cl Cl Cl Cl Cl Cl Cl Br Br Br Cl Cl Cl Cl Cl Cl Cl Br Cl Cl Cl Cl Br Cl Br Cl Cl Cl Cl Cl Cl Cl Cl Cl Cl, ×1, 29.84, +0.4
Cl Cl Cl Cl Cl Cl Cl Cl Cl Br Cl Cl Br Cl Cl Cl Cl Br Br Cl Cl Cl Cl Cl Cl Br Br Cl Cl Cl Cl Br Cl Br Cl Cl Cl Cl Cl Cl Cl Cl Cl Cl, ×1, 29.84, +0.5
Cl Br Cl Cl Br Cl Cl Cl Cl Cl Cl Cl Br Cl Cl Cl Cl Cl Br Cl Cl Cl Cl Br Cl Cl Cl Cl Cl Cl Cl Br Cl Br Br Cl Cl Cl Cl Cl Cl Cl Cl Cl, ×1, 29.82, +0.5
Cl Cl Cl Cl Br Cl Cl Cl Cl Br Cl Br Cl Cl Cl Cl Cl Cl Br Cl Cl Cl Cl Cl Cl Br Br Cl Cl Cl Cl Br Cl Br Cl Cl Cl Cl Cl Cl Cl Cl Cl Cl, ×1, 29.82, +0.4
Cl Br Cl Cl Br Cl Cl Cl Cl Cl Cl Br Cl Cl Cl Cl Cl Br Cl Cl Cl Cl Cl Cl Cl Br Br Cl Cl Cl Cl Br Cl Br Cl Cl Cl Cl Cl Cl Cl Cl Cl Cl, ×1, 29.81, +0.3
Cl Br Cl Cl Cl Cl Cl Cl Cl Br Cl Br Cl Cl Cl Cl Cl Cl Br Cl Cl Cl Cl Cl Cl Cl Br Cl Cl Cl Cl Br Cl Br Cl Cl Cl Cl Cl Br Cl Cl Cl Cl, ×1, 29.84, +0.4
Cl Br Cl Cl Br Cl Cl Cl Cl Cl Cl Br Cl Cl Cl Br Cl Cl Br Cl Cl Cl Cl Cl Cl Cl Br Cl Cl Cl Cl Br Cl Br Cl Cl Cl Cl Cl Cl Cl Cl Cl Cl, ×1, 29.80, +0.5
Cl Cl Cl Cl Br Cl Cl Cl Cl Br Cl Br Cl Cl Cl Cl Cl Cl Br Cl Cl Cl Cl Cl Cl Cl Br Cl Cl Cl Cl Br Cl Br Br Cl Cl Cl Cl Cl Cl Cl Cl Cl, ×1, 29.82, +0.5
Cl Br Cl Cl Br Cl Cl Cl Cl Cl Cl Br Cl Cl Cl Cl Cl Br Br Cl Cl Cl Cl Cl Cl Br Br Cl Cl Cl Cl Cl Cl Br Cl Cl Cl Cl Cl Cl Cl Cl Cl Cl, ×1, 29.81, +0.4
Cl Br Cl Cl Br Cl Cl Cl Cl Br Cl Br Cl Cl Cl Cl Cl Br Br Cl Cl Cl Cl Cl Cl Br Br Cl Cl Cl Cl Cl Cl Cl Cl Cl Cl Cl Cl Cl Cl Cl Cl Cl, ×1, 29.89, +0.5
Cl Br Cl Cl Br Cl Cl Cl Cl Cl Cl Br Cl Cl Cl Cl Cl Br Br Cl Cl Cl Cl Cl Cl Cl Br Cl Cl Cl Cl Br Cl Br Cl Cl Cl Cl Cl Cl Cl Cl Cl Cl, ×1, 29.80, +0.2
Cl Br Cl Cl Br Cl Cl Cl Cl Br Cl Cl Cl Cl Cl Cl Br Br Cl Cl Cl Cl Cl Cl Cl Cl Br Cl Cl Cl Cl Br Cl Br Cl Cl Cl Cl Cl Cl Cl Cl Cl Cl, ×1, 29.83, +0.4
Cl Br Cl Cl Br Cl Cl Cl Cl Cl Cl Br Br Cl Cl Cl Cl Br Cl Cl Cl Cl Cl Cl Cl Cl Br Cl Cl Cl Cl Br Cl Br Cl Cl Cl Cl Cl Cl Cl Cl Cl Cl, ×1, 29.81, +0.4
Cl Br Cl Cl Br Cl Cl Cl Cl Br Cl Cl Br Cl Cl Cl Cl Cl Br Cl Cl Cl Cl Br Cl Cl Cl Cl Cl Cl Cl Br Cl Br Cl Cl Cl Cl Cl Cl Cl Cl Cl Cl, ×1, 29.83, +0.3
Cl Br Cl Cl Br Cl Cl Cl Cl Br Cl Cl Cl Br Cl Cl Cl Br Cl Cl Cl Cl Cl Cl Cl Cl Br Cl Cl Cl Cl Br Cl Br Cl Cl Cl Cl Cl Cl Cl Cl Cl Cl, ×1, 29.83, +0.4
Cl Br Cl Cl Br Cl Cl Cl Cl Br Cl Br Cl Cl Cl Cl Cl Br Br Cl Cl Cl Cl Cl Cl Cl Br Cl Cl Cl Cl Cl Cl Br Cl Cl Cl Cl Cl Cl Cl Cl Cl Cl, ×1, 29.85, +0.3
Cl Br Cl Cl Br Cl Cl Cl Cl Cl Cl Br Cl Cl Cl Cl Br Cl Br Cl Cl Cl Cl Cl Cl Cl Br Cl Cl Cl Cl Br Cl Br Cl Cl Cl Cl Cl Cl Cl Cl Cl Cl, ×1, 29.79, +0.4
Cl Br Cl Cl Br Cl Cl Cl Cl Cl Cl Br Cl Cl Cl Cl Cl Br Br Cl Cl Cl Cl Cl Cl Cl Br Cl Cl Cl Cl Cl Cl Br Cl Cl Cl Cl Cl Cl Br Cl Cl Cl, ×1, 29.82, +0.4
Cl Br Cl Cl Cl Cl Cl Cl Cl Cl Cl Br Cl Cl Cl Cl Cl Br Br Cl Cl Cl Cl Cl Cl Cl Br Cl Cl Cl Cl Br Cl Br Cl Cl Cl Cl Br Cl Cl Cl Cl Cl, ×1, 29.81, +0.5
Cl Br Cl Cl Br Cl Cl Cl Cl Br Cl Cl Br Cl Cl Cl Cl Cl Br Cl Cl Cl Cl Cl Cl Cl Br Cl Cl Cl Cl Br Cl Br Cl Cl Cl Cl Cl Cl Cl Cl Cl Cl, ×1, 29.80, +0.3
Cl Br Cl Cl Br Cl Cl Cl Cl Br Cl Br Cl Cl Cl Cl Br Cl Br Cl Cl Cl Cl Cl Cl Cl Br Cl Cl Cl Cl Br Cl Cl Cl Cl Cl Cl Cl Cl Cl Cl Cl Cl, ×1, 29.87, +0.5
Cl Br Cl Cl Br Cl Cl Cl Cl Cl Cl Cl Br Cl Cl Cl Cl Cl Br Cl Cl Cl Cl Cl Cl Br Br Cl Cl Cl Cl Br Cl Br Cl Cl Cl Cl Cl Cl Cl Cl Cl Cl, ×1, 29.80, +0.4
Cl Cl Cl Cl Br Cl Cl Cl Cl Br Cl Br Cl Cl Cl Cl Cl Cl Br Cl Cl Cl Cl Br Cl Cl Br Cl Cl Cl Cl Br Cl Br Cl Cl Cl Cl Cl Cl Cl Cl Cl Cl, ×1, 29.84, +0.4
Cl Br Cl Cl Br Cl Cl Cl Cl Cl Cl Br Cl Cl Cl Cl Cl Cl Br Cl Cl Cl Cl Cl Cl Cl Br Cl Cl Cl Cl Br Cl Br Cl Br Cl Cl Cl Cl Cl Cl Cl Cl, ×1, 29.81, +0.4
Cl Br Cl Cl Br Cl Cl Cl Cl Br Cl Cl Cl Cl Cl Cl Cl Cl Br Cl Cl Cl Cl Cl Cl Cl Br Cl Cl Cl Cl Br Cl Br Br Cl Cl Cl Cl Cl Cl Cl Cl Cl, ×1, 29.80, +0.4
Cl Br Cl Cl Br Cl Cl Cl Cl Br Cl Br Cl Cl Cl Cl Cl Cl Cl Cl Cl Cl Cl Cl Cl Cl Br Cl Cl Cl Cl Br Cl Br Cl Cl Cl Cl Cl Br Cl Cl Cl Cl, ×1, 29.84, +0.4
Cl Br Cl Cl Br Cl Cl Cl Cl Cl Cl Br Cl Cl Cl Cl Cl Br Br Cl Cl Cl Cl Br Cl Br Cl Cl Cl Cl Cl Cl Cl Br Cl Cl Cl Cl Cl Cl Cl Cl Cl Cl, ×1, 29.83, +0.4
Cl Br Cl Cl Br Cl Cl Cl Cl Cl Cl Cl Br Br Cl Cl Cl Cl Br Cl Cl Cl Cl Cl Cl Cl Cl Cl Cl Cl Cl Br Cl Br Cl Cl Cl Cl Cl Br Cl Cl Cl Cl, ×1, 29.89, +0.5
Cl Br Cl Cl Br Cl Cl Cl Cl Br Cl Cl Cl Cl Cl Br Cl Br Br Cl Cl Cl Cl Cl Cl Cl Cl Cl Cl Cl Cl Br Cl Br Cl Cl Cl Cl Cl Cl Cl Cl Cl Cl, ×1, 29.83, +0.5
Cl Br Cl Cl Br Cl Cl Cl Cl Br Cl Br Cl Br Cl Cl Cl Cl Br Cl Cl Cl Cl Cl Cl Cl Br Cl Cl Cl Cl Cl Cl Br Cl Cl Cl Cl Cl Cl Cl Cl Cl Cl, ×1, 29.85, +0.5
Cl Br Cl Cl Br Cl Cl Cl Cl Cl Cl Cl Cl Cl Cl Cl Cl Cl Cl Cl Cl Cl Cl Br Cl Br Br Cl Cl Cl Cl Br Cl Br Cl Cl Cl Cl Cl Cl Br Cl Cl Cl, ×1, 29.81, +0.5
Cl Cl Cl Cl Br Cl Cl Cl Cl Br Cl Cl Br Cl Cl Cl Cl Br Br Cl Cl Cl Cl Cl Cl Cl Br Cl Cl Cl Cl Br Cl Br Cl Cl Cl Cl Cl Cl Cl Cl Cl Cl, ×1, 29.84, +0.3
Cl Br Cl Cl Br Cl Cl Cl Cl Cl Cl Cl Cl Cl Cl Cl Br Br Br Cl Cl Cl Cl Br Cl Cl Cl Cl Cl Cl Cl Br Cl Br Cl Cl Cl Cl Cl Cl Cl Cl Cl Cl, ×1, 29.81, +0.4
Cl Br Cl Cl Br Cl Cl Cl Cl Cl Cl Br Cl Cl Cl Cl Cl Br Cl Cl Cl Cl Cl Br Cl Br Cl Cl Cl Cl Cl Br Cl Br Cl Cl Cl Cl Cl Cl Cl Cl Cl Cl, ×1, 29.82, +0.4
Cl Br Cl Cl Br Cl Cl Cl Cl Br Cl Cl Cl Cl Cl Cl Cl Cl Br Cl Cl Cl Cl Cl Cl Br Br Cl Cl Cl Cl Br Cl Br Cl Cl Cl Cl Cl Cl Cl Cl Cl Cl, ×1, 29.82, +0.3
Cl Br Cl Cl Br Cl Cl Cl Cl Br Cl Cl Cl Cl Cl Cl Cl Cl Br Cl Cl Cl Cl Cl Cl Cl Br Cl Cl Cl Cl Br Cl Br Cl Cl Cl Cl Br Cl Cl Cl Cl Cl, ×1, 29.82, +0.3
Cl Br Cl Cl Br Cl Cl Cl Cl Cl Cl Br Cl Cl Cl Cl Cl Br Cl Cl Cl Cl Cl Cl Cl Cl Br Cl Cl Cl Cl Br Cl Br Cl Cl Cl Cl Cl Cl Br Cl Cl Cl, ×1, 29.81, +0.3
Cl Br Cl Cl Cl Cl Cl Cl Cl Cl Cl Br Br Cl Cl Cl Cl Br Br Cl Cl Cl Cl Cl Cl Cl Br Cl Cl Cl Cl Br Cl Br Cl Cl Cl Cl Cl Cl Cl Cl Cl Cl, ×1, 29.80, +0.4
Cl Br Cl Cl Cl Cl Cl Cl Cl Br Cl Cl Cl Cl Cl Cl Br Br Br Cl Cl Cl Cl Cl Cl Cl Br Cl Cl Cl Cl Br Cl Br Cl Cl Cl Cl Cl Cl Cl Cl Cl Cl, ×1, 29.84, +0.4
Cl Br Cl Cl Br Cl Cl Cl Cl Cl Cl Cl Br Cl Cl Cl Br Br Cl Cl Cl Cl Cl Br Cl Cl Cl Cl Cl Cl Cl Br Cl Br Cl Cl Cl Cl Cl Cl Cl Cl Cl Cl, ×1, 29.85, +0.5
Cl Br Cl Cl Br Cl Cl Cl Cl Cl Cl Cl Cl Br Cl Cl Cl Cl Br Cl Cl Cl Cl Cl Cl Br Cl Cl Cl Cl Cl Br Cl Br Cl Cl Cl Cl Cl Br Cl Cl Cl Cl, ×1, 29.89, +0.5
Cl Br Cl Cl Br Cl Cl Cl Cl Br Cl Cl Br Cl Cl Cl Cl Br Cl Cl Cl Cl Cl Br Cl Cl Br Cl Cl Cl Cl Cl Cl Br Cl Cl Cl Cl Cl Cl Cl Cl Cl Cl, ×1, 29.84, +0.4
Cl Br Cl Cl Cl Cl Cl Cl Cl Br Cl Cl Cl Cl Cl Cl Cl Br Cl Cl Cl Cl Cl Cl Cl Br Br Cl Cl Cl Cl Br Cl Br Cl Cl Cl Cl Br Cl Cl Cl Cl Cl, ×1, 29.81, +0.5
Cl Cl Cl Cl Br Cl Cl Cl Cl Cl Cl Br Cl Cl Cl Cl Cl Br Br Cl Cl Cl Cl Cl Cl Cl Br Cl Cl Cl Cl Br Cl Br Br Cl Cl Cl Cl Cl Cl Cl Cl Cl, ×1, 29.83, +0.5
Cl Br Cl Cl Br Cl Cl Cl Cl Br Cl Br Cl Cl Cl Cl Cl Cl Br Cl Cl Cl Cl Cl Cl Cl Br Cl Cl Cl Cl Br Cl Cl Cl Cl Cl Cl Br Cl Cl Cl Cl Cl, ×1, 29.87, +0.4
Cl Br Cl Cl Br Cl Cl Cl Cl Br Cl Br Cl Cl Cl Cl Cl Cl Br Cl Cl Cl Cl Cl Cl Br Br Cl Cl Cl Cl Cl Cl Br Cl Cl Cl Cl Cl Cl Cl Cl Cl Cl, ×1, 29.80, +0.4
Cl Br Cl Cl Cl Cl Cl Cl Cl Br Cl Cl Br Cl Cl Cl Cl Br Br Cl Cl Cl Cl Cl Cl Cl Br Cl Cl Cl Cl Br Cl Br Cl Cl Cl Cl Cl Cl Cl Cl Cl Cl, ×1, 29.82, +0.3
Cl Br Cl Cl Br Cl Cl Cl Cl Br Cl Br Cl Cl Cl Cl Cl Cl Br Cl Cl Cl Cl Cl Cl Cl Br Cl Cl Cl Cl Br Cl Br Cl Cl Cl Cl Cl Cl Cl Cl Cl Cl, ×1, 29.80, +0.2
Cl Cl Cl Cl Br Cl Cl Cl Cl Br Cl Cl Cl Cl Cl Cl Br Br Br Cl Cl Cl Cl Cl Cl Cl Br Cl Cl Cl Cl Br Cl Br Cl Cl Cl Cl Cl Cl Cl Cl Cl Cl, ×1, 29.85, +0.4
Cl Br Cl Cl Cl Cl Cl Cl Cl Br Cl Cl Cl Cl Cl Cl Cl Br Br Cl Cl Cl Cl Cl Cl Cl Br Cl Cl Cl Cl Br Cl Br Br Cl Cl Cl Cl Cl Cl Cl Cl Cl, ×1, 29.81, +0.4
Cl Br Cl Cl Br Cl Cl Cl Cl Br Cl Cl Cl Cl Cl Cl Cl Br Br Cl Cl Cl Cl Br Cl Cl Br Cl Cl Cl Cl Cl Cl Br Cl Cl Cl Cl Cl Cl Cl Cl Cl Cl, ×1, 29.85, +0.3
Cl Br Cl Cl Cl Cl Cl Cl Cl Br Cl Br Cl Cl Cl Cl Cl Cl Br Cl Cl Cl Cl Cl Cl Cl Br Cl Cl Cl Cl Br Cl Br Cl Cl Cl Cl Cl Cl Br Cl Cl Cl, ×1, 29.81, +0.3
Cl Cl Cl Cl Br Cl Cl Cl Cl Br Cl Cl Cl Br Cl Cl Cl Br Br Cl Cl Cl Cl Cl Cl Cl Br Cl Cl Cl Cl Br Cl Br Cl Cl Cl Cl Cl Cl Cl Cl Cl Cl, ×1, 29.87, +0.4
Cl Cl Cl Cl Br Cl Cl Cl Cl Cl Cl Br Cl Cl Cl Cl Cl Br Br Cl Cl Cl Cl Cl Cl Cl Br Cl Cl Cl Cl Br Cl Br Cl Cl Cl Cl Br Cl Cl Cl Cl Cl, ×1, 29.85, +0.5
Cl Br Cl Cl Br Cl Cl Cl Cl Br Cl Br Cl Cl Cl Cl Cl Cl Br Cl Cl Cl Cl Cl Cl Cl Br Cl Cl Cl Cl Br Cl Cl Br Cl Cl Cl Cl Cl Cl Cl Cl Cl, ×1, 29.86, +0.5
Cl Br Cl Cl Br Cl Cl Cl Cl Cl Cl Cl Cl Cl Cl Cl Cl Br Br Cl Cl Cl Cl Cl Cl Cl Cl Cl Cl Cl Cl Br Cl Br Br Cl Cl Cl Cl Cl Br Cl Cl Cl, ×1, 29.83, +0.5
Cl Br Cl Cl Br Cl Cl Cl Cl Br Cl Cl Cl Cl Cl Cl Cl Br Br Cl Cl Cl Cl Br Cl Cl Cl Cl Cl Cl Cl Br Cl Br Cl Cl Cl Cl Cl Cl Cl Cl Cl Cl, ×1, 29.84, +0.2
Cl Cl Cl Cl Br Cl Cl Cl Cl Br Cl Br Cl Cl Cl Cl Cl Br Br Cl Cl Cl Cl Cl Cl Cl Br Cl Cl Cl Cl Br Cl Br Cl Cl Cl Cl Cl Cl Cl Cl Cl Cl, ×1, 29.85, +0.3
Cl Br Cl Cl Br Cl Cl Cl Cl Br Cl Cl Cl Cl Cl Cl Cl Cl Br Cl Cl Cl Cl Cl Cl Cl Br Cl Cl Cl Cl Br Cl Br Cl Br Cl Cl Cl Cl Cl Cl Cl Cl, ×1, 29.84, +0.5
Cl Br Cl Cl Br Cl Cl Cl Cl Br Cl Cl Cl Cl Cl Cl Cl Br Br Cl Cl Cl Cl Cl Cl Cl Br Cl Cl Cl Cl Br Cl Cl Cl Cl Cl Cl Cl Cl Br Cl Cl Cl, ×1, 29.87, +0.4
Cl Cl Cl Cl Br Cl Cl Cl Cl Br Cl Br Br Cl Cl Cl Cl Br Cl Cl Cl Cl Cl Cl Cl Cl Br Cl Cl Cl Cl Br Cl Br Cl Cl Cl Cl Cl Cl Cl Cl Cl Cl, ×1, 29.85, +0.4
Cl Br Cl Cl Br Cl Cl Cl Cl Br Cl Br Cl Cl Cl Cl Cl Cl Br Cl Cl Cl Cl Cl Cl Br Cl Cl Cl Cl Cl Br Cl Br Cl Cl Cl Cl Cl Cl Cl Cl Cl Cl, ×1, 29.81, +0.3
Cl Br Cl Cl Cl Cl Cl Cl Cl Br Cl Br Br Cl Cl Cl Br Br Cl Cl Cl Cl Cl Cl Cl Cl Cl Cl Cl Cl Cl Br Cl Br Cl Cl Cl Cl Cl Cl Cl Cl Cl Cl, ×1, 29.86, +0.5
Cl Br Cl Cl Br Cl Cl Cl Cl Br Cl Cl Cl Cl Cl Cl Br Cl Br Cl Cl Cl Cl Cl Cl Cl Br Cl Cl Cl Cl Br Cl Br Cl Cl Cl Cl Cl Cl Cl Cl Cl Cl, ×1, 29.83, +0.4
Cl Br Cl Cl Br Cl Cl Cl Cl Br Cl Br Cl Cl Cl Cl Cl Cl Cl Cl Cl Cl Cl Cl Cl Br Br Cl Cl Cl Cl Br Cl Br Cl Cl Cl Cl Cl Cl Cl Cl Cl Cl, ×1, 29.77, +0.3
Cl Br Cl Cl Cl Cl Cl Cl Cl Cl Cl Br Cl Cl Cl Cl Cl Br Br Cl Cl Cl Cl Cl Cl Cl Br Cl Cl Cl Cl Br Cl Br Cl Cl Cl Cl Cl Br Cl Cl Cl Cl, ×1, 29.83, +0.4
Cl Br Cl Cl Br Cl Cl Cl Cl Cl Cl Br Cl Cl Cl Cl Br Br Br Cl Cl Cl Cl Cl Cl Cl Cl Cl Cl Cl Cl Br Cl Br Cl Cl Cl Cl Cl Cl Cl Cl Cl Cl, ×1, 29.84, +0.4
Cl Br Cl Cl Br Cl Cl Cl Cl Cl Cl Br Cl Br Cl Cl Cl Br Cl Cl Cl Cl Cl Cl Cl Cl Br Cl Cl Cl Cl Br Cl Br Cl Cl Cl Cl Cl Cl Cl Cl Cl Cl, ×1, 29.82, +0.4
Cl Br Cl Cl Br Cl Cl Cl Cl Cl Cl Br Cl Cl Cl Cl Cl Cl Br Cl Cl Cl Cl Br Cl Cl Br Cl Cl Cl Cl Cl Cl Br Cl Cl Cl Cl Br Cl Cl Cl Cl Cl, ×1, 29.82, +0.5
Cl Br Cl Cl Br Cl Cl Cl Cl Cl Cl Br Cl Cl Cl Cl Br Br Cl Cl Cl Cl Cl Cl Cl Cl Br Cl Cl Cl Cl Br Cl Br Cl Cl Cl Cl Cl Cl Cl Cl Cl Cl, ×1, 29.81, +0.4
Cl Br Cl Cl Br Cl Cl Cl Cl Cl Cl Br Cl Br Cl Cl Cl Br Br Cl Cl Cl Cl Cl Cl Cl Cl Cl Cl Cl Cl Br Cl Br Cl Cl Cl Cl Cl Cl Cl Cl Cl Cl, ×1, 29.87, +0.3
Cl Br Cl Cl Br Cl Cl Cl Cl Br Cl Br Cl Cl Cl Cl Cl Cl Br Cl Cl Cl Cl Br Cl Cl Br Cl Cl Cl Cl Br Cl Cl Cl Cl Cl Cl Cl Cl Cl Cl Cl Cl, ×1, 29.86, +0.4
Cl Br Cl Cl Br Cl Cl Cl Cl Br Cl Cl Cl Cl Cl Cl Cl Br Br Cl Cl Cl Cl Cl Cl Cl Cl Cl Cl Cl Cl Br Cl Br Br Cl Cl Cl Cl Cl Cl Cl Cl Cl, ×1, 29.84, +0.4
Cl Br Cl Cl Br Cl Cl Cl Cl Br Cl Cl Cl Cl Cl Cl Cl Br Br Cl Cl Cl Cl Cl Cl Cl Br Cl Cl Cl Cl Br Cl Br Cl Cl Cl Cl Cl Cl Cl Cl Cl Cl, ×1, 29.84, +0.2
Cl Br Cl Cl Br Cl Cl Cl Cl Cl Cl Br Cl Cl Cl Cl Cl Cl Br Cl Cl Cl Cl Br Cl Cl Br Cl Cl Cl Cl Br Cl Br Cl Cl Cl Cl Cl Cl Cl Cl Cl Cl, ×1, 29.80, +0.3
Cl Br Cl Cl Br Cl Cl Cl Cl Br Cl Cl Cl Cl Cl Cl Cl Br Br Cl Cl Cl Cl Cl Cl Br Br Cl Cl Cl Cl Cl Cl Br Cl Cl Cl Cl Cl Cl Cl Cl Cl Cl, ×1, 29.81, +0.4
Cl Br Cl Cl Br Cl Cl Cl Cl Br Cl Cl Cl Cl Cl Cl Cl Br Cl Cl Cl Cl Cl Cl Cl Br Br Cl Cl Cl Cl Br Cl Br Cl Cl Cl Cl Cl Cl Cl Cl Cl Cl, ×1, 29.80, +0.3
Cl Br Cl Cl Br Cl Cl Cl Cl Br Cl Cl Br Cl Cl Cl Cl Br Br Cl Cl Cl Cl Cl Cl Cl Br Cl Cl Cl Cl Br Cl Cl Cl Cl Cl Cl Cl Cl Cl Cl Cl Cl, ×1, 29.86, +0.3
Cl Br Cl Cl Br Cl Cl Cl Cl Br Cl Br Cl Br Cl Cl Cl Br Cl Cl Cl Cl Cl Cl Cl Cl Cl Cl Cl Cl Cl Br Cl Br Cl Cl Cl Cl Cl Cl Cl Cl Cl Cl, ×1, 29.86, +0.4
Cl Br Cl Cl Br Cl Cl Cl Cl Br Cl Cl Cl Cl Cl Cl Cl Br Br Cl Cl Cl Cl Cl Cl Br Cl Cl Cl Cl Cl Br Cl Br Cl Cl Cl Cl Cl Cl Cl Cl Cl Cl, ×1, 29.83, +0.2
Cl Br Cl Cl Br Cl Cl Cl Cl Cl Cl Br Br Cl Cl Cl Cl Cl Br Cl Cl Cl Cl Br Cl Cl Br Cl Cl Cl Cl Cl Cl Br Cl Cl Cl Cl Cl Cl Cl Cl Cl Cl, ×1, 29.80, +0.5
Cl Br Cl Cl Br Cl Cl Cl Cl Cl Cl Br Cl Cl Cl Cl Br Br Br Cl Cl Cl Cl Cl Cl Cl Br Cl Cl Cl Cl Cl Cl Br Cl Cl Cl Cl Cl Cl Cl Cl Cl Cl, ×1, 29.83, +0.5
Cl Br Cl Cl Cl Cl Cl Cl Cl Br Cl Br Cl Cl Cl Cl Cl Cl Br Cl Cl Cl Cl Cl Cl Br Br Cl Cl Cl Cl Br Cl Br Cl Cl Cl Cl Cl Cl Cl Cl Cl Cl, ×1, 29.79, +0.3
Cl Br Cl Cl Br Cl Cl Cl Cl Cl Cl Cl Cl Cl Cl Cl Cl Br Br Cl Cl Cl Cl Cl Cl Cl Br Cl Cl Cl Cl Br Cl Br Br Cl Cl Cl Cl Cl Cl Cl Cl Cl, ×1, 29.83, +0.4
Cl Br Cl Cl Br Cl Cl Cl Cl Br Cl Br Cl Cl Cl Cl Cl Cl Br Cl Cl Cl Cl Cl Cl Cl Br Cl Cl Cl Cl Br Cl Cl Cl Cl Cl Cl Cl Cl Br Cl Cl Cl, ×1, 29.87, +0.4
Cl Cl Cl Cl Br Cl Cl Cl Cl Br Cl Br Cl Cl Cl Cl Cl Cl Br Cl Cl Cl Cl Cl Cl Cl Br Cl Cl Cl Cl Br Cl Br Cl Cl Cl Cl Cl Br Cl Cl Cl Cl, ×1, 29.87, +0.4
Cl Br Cl Cl Br Cl Cl Cl Cl Cl Cl Br Cl Cl Cl Cl Cl Cl Br Cl Cl Cl Cl Cl Cl Cl Br Cl Cl Cl Cl Br Cl Br Cl Cl Cl Cl Cl Cl Br Cl Cl Cl, ×1, 29.81, +0.2

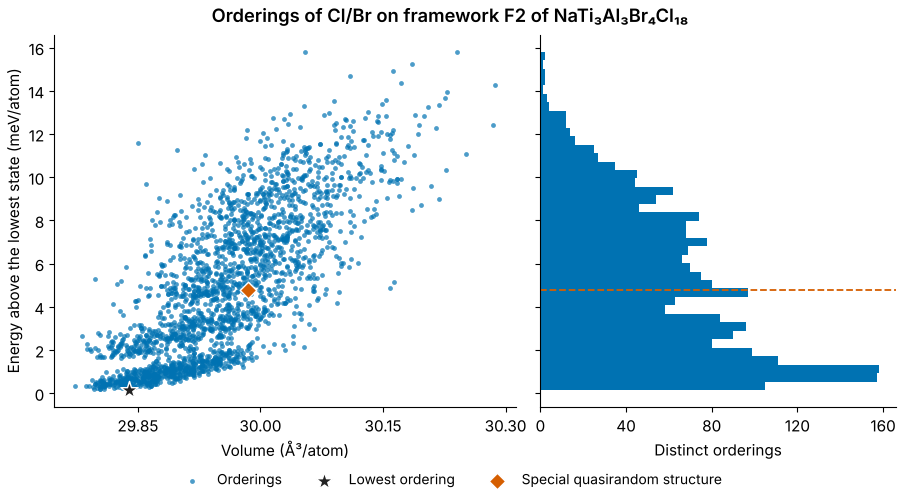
A sample of 2,253 orderings of Cl/Br in the 58-atom cell of framework F2, weighted towards low energies, lies from +0.2 to +15.8 meV/atom once relaxed. The special quasirandom structure lies at +4.8.
